# Phonon polaritons: Ca2Mn2Al6Fe5HgO20, polymorph F1

The nominal charges in Ca2Mn2Al6Fe5HgO20 are Ca +2, Mn +3, Al +3, Fe +2, Hg +2 and O -2.

## Ordering F1-2 (P1)

It stands for 95% of the polymorph at 300 K. Its modes are its own, so what follows isn't averaged with other orderings.

The modes are from r²SCAN+rVV10 with a Hubbard U of 4.05 eV on Fe and 3.64 eV on Mn, and the response to a field from HSE06, in our DFT code. The log of the vibrations tells of the spins and the U.

Light and a polar vibration of the same frequency mix into a phonon polariton. Its wave vector is k = 2πν√ε(ν), where ε(ν) is ε∞ plus each mode's S/(ν₀² − ν²). The strengths S follow from the Born charges and the modes, and are printed in the log of the infrared spectrum.

With ε∞ of 4.038, 4.087 and 4.017 along x, y and z, and without damping, these give the following. A dash marks a negative permittivity, at which no wave travels. Only the diagonal is used, which is approximate in a crystal of this low symmetry.

| cm⁻¹ | ε xx | ε yy | ε zz | k/2π along x, y, z's fields (cm⁻¹) |
| --- | --- | --- | --- | --- |
| 15.4 | 13.78 | 12.42 | 12.45 | 57 54 54 |
| 30.4 | 14.16 | 12.59 | 12.78 | 114 108 109 |
| 45.4 | 16.82 | 13.01 | 16.06 | 186 164 182 |
| 60.4 | 14.50 | 14.41 | 13.40 | 230 229 221 |
| 75.4 | 15.45 | 9.57 | 13.02 | 296 233 272 |
| 90.4 | 44.67 | 25.54 | 41.23 | 604 457 580 |
| 105.4 | 72.12 | 18.67 | 45.30 | 895 455 709 |
| 120.4 | 10.37 | 14.77 | 10.18 | 388 463 384 |
| 135.4 | 7.29 | 12.45 | 8.09 | 366 478 385 |
| 150.4 | 15.03 | 22.66 | 12.81 | 583 716 538 |
| 165.4 | 16.40 | 31.33 | 18.04 | 670 926 703 |
| 180.4 | 25.38 | 34.83 | 36.47 | 909 1065 1089 |
| 195.4 | 17.37 | 13.78 | -1.71 | 814 725 – |
| 210.4 | 12.24 | 14.45 | 7.07 | 736 800 559 |
| 225.4 | 14.83 | 11.94 | 19.59 | 868 779 998 |
| 240.4 | 12.26 | 12.13 | 14.82 | 842 837 925 |
| 255.4 | 33.76 | 16.10 | 18.81 | 1484 1025 1108 |
| 270.4 | 20.58 | 18.69 | 1.56 | 1227 1169 338 |
| 285.4 | -20.75 | 25.49 | 6.48 | – 1441 727 |
| 300.4 | 8.73 | -6.17 | 7.36 | 887 – 815 |
| 315.4 | 37.99 | 28.32 | 25.20 | 1944 1679 1583 |
| 330.4 | -5176.68 | -2993.66 | -2598.93 | – – – |
| 345.4 | -15.41 | -5.15 | 4.06 | – – 696 |
| 360.4 | -3.77 | 10.34 | 9.32 | – 1159 1100 |
| 375.4 | 9.21 | 6.17 | 16.75 | 1139 933 1536 |
| 390.4 | -4.09 | 11.71 | -23.77 | – 1336 – |
| 405.4 | 4.93 | 35.52 | -3.67 | 900 2416 – |
| 420.4 | 8.87 | 1.68 | -9.87 | 1252 546 – |
| 435.4 | 11.40 | 33.28 | 1.60 | 1470 2512 551 |
| 450.4 | -16.79 | -24.81 | -3.64 | – – – |
| 465.4 | 25.85 | 0.43 | 7.74 | 2366 305 1294 |
| 480.4 | -37.08 | -1.18 | 15.23 | – – 1875 |
| 495.4 | -60.89 | -127.12 | -321.01 | – – – |
| 510.4 | -14.71 | -4.78 | 4.65 | – – 1100 |
| 525.4 | -4.83 | -1.44 | -12.52 | – – – |
| 540.4 | -1.37 | 1.50 | -0.14 | – 662 – |
| 555.4 | -0.19 | 4.21 | 2.82 | – 1139 932 |
| 570.4 | 2.82 | 4.79 | 5.79 | 958 1249 1372 |
| 585.4 | 16.65 | 218.72 | 17.55 | 2389 8658 2453 |
| 600.4 | 1.29 | -4.74 | 57.71 | 681 – 4561 |
| 615.4 | 90.15 | -2.09 | 3.37 | 5843 – 1130 |
| 630.4 | 1.61 | 1.68 | 1.58 | 799 818 792 |
| 645.4 | 5.60 | -2.80 | -3.18 | 1527 – – |
| 660.4 | -26.58 | -1.09 | 5.23 | – – 1511 |
| 675.4 | 0.45 | 0.28 | -20.57 | 454 361 – |
| 690.4 | 24.47 | 5.23 | -2.11 | 3415 1579 – |
| 705.4 | 0.78 | 148.77 | 23.71 | 623 8604 3435 |
| 720.4 | -26.77 | -11.65 | -0.38 | – – – |
| 735.4 | -2.20 | -1.64 | -5.95 | – – – |
| 750.4 | -2.43 | -1.94 | 1.25 | – – 839 |
| 765.4 | 0.33 | 3.17 | 20.52 | 439 1363 3468 |
| 780.4 | -0.11 | 0.03 | 0.43 | – 144 513 |
| 795.4 | 0.26 | 0.45 | 0.86 | 403 533 739 |
| 810.4 | 0.65 | 0.84 | 1.43 | 654 741 968 |
| 825.4 | 0.95 | 1.12 | 1.83 | 804 875 1115 |
| 840.4 | 1.19 | 1.36 | 2.19 | 918 980 1243 |
| 855.4 | 1.40 | 1.56 | 2.59 | 1012 1069 1377 |
| 870.4 | 1.58 | 1.75 | 3.22 | 1095 1153 1561 |
| 885.4 | 1.77 | 2.01 | 5.31 | 1179 1256 2039 |
| 900.4 | 1.77 | 1.73 | -1.57 | 1197 1183 – |
| 915.4 | 1.95 | 2.02 | 1.58 | 1278 1299 1150 |
| 930.4 | 2.07 | 2.16 | 2.62 | 1340 1368 1506 |
| 945.4 | 2.25 | 2.44 | 7.71 | 1417 1476 2625 |
| 960.4 | 2.23 | 2.28 | 0.65 | 1434 1449 775 |
| 975.4 | 2.32 | 2.39 | 1.62 | 1487 1507 1241 |
| 990.4 | 2.40 | 2.47 | 1.97 | 1536 1557 1389 |
| 1005.4 | 2.48 | 2.54 | 2.18 | 1582 1603 1483 |
| 1020.4 | 2.54 | 2.61 | 2.32 | 1627 1648 1556 |
| 1035.4 | 2.60 | 2.67 | 2.44 | 1671 1692 1617 |
| 1050.4 | 2.66 | 2.73 | 2.54 | 1713 1734 1673 |
| 1065.4 | 2.71 | 2.78 | 2.62 | 1755 1776 1724 |
| 1080.4 | 2.76 | 2.83 | 2.69 | 1796 1816 1772 |
| 1095.4 | 2.81 | 2.87 | 2.75 | 1836 1856 1818 |
| 1110.4 | 2.85 | 2.91 | 2.81 | 1875 1896 1861 |
| 1125.4 | 2.89 | 2.96 | 2.86 | 1914 1935 1904 |
| 1140.4 | 2.93 | 2.99 | 2.91 | 1953 1973 1945 |
| 1155.4 | 2.97 | 3.03 | 2.95 | 1990 2011 1986 |
| 1170.4 | 3.00 | 3.06 | 2.99 | 2028 2048 2025 |
| 1185.4 | 3.04 | 3.10 | 3.03 | 2065 2086 2064 |

Where some of the whole tensor's principal values are negative and others positive the crystal is hyperbolic, and guides light on cones. These are the ranges over which the number of negative values stays the same, leaving out those narrower than 3 cm⁻¹:

| From (cm⁻¹) | To (cm⁻¹) | Signs |
| --- | --- | --- |
| 109 | 121 | one principal value negative |
| 126 | 130 | one principal value negative |
| 184 | 188 | one principal value negative |
| 200 | 204 | one principal value negative |
| 230 | 234 | one principal value negative |
| 246 | 251 | one principal value negative |
| 263 | 269 | one principal value negative |
| 284 | 288 | one principal value negative |
| 292 | 295 | one principal value negative |
| 296 | 302 | one principal value negative |
| 324 | 330 | one principal value negative |
| 331 | 337 | one principal value negative |
| 346 | 349 | one principal value negative |
| 356 | 361 | one principal value negative |
| 362 | 366 | one principal value negative |
| 367 | 373 | one principal value negative |
| 389 | 394 | two negative |
| 397 | 402 | one principal value negative |
| 408 | 414 | one principal value negative |
| 415 | 418 | one principal value negative |
| 420 | 426 | one principal value negative |
| 440 | 443 | one principal value negative |
| 454 | 458 | one principal value negative |
| 461 | 467 | one principal value negative |
| 472 | 477 | one principal value negative |
| 477 | 483 | two negative |
| 488 | 495 | one principal value negative |
| 495 | 500 | two negative |
| 500 | 519 | two negative |
| 523 | 526 | all three negative |
| 528 | 534 | all three negative |
| 535 | 541 | two negative |
| 541 | 547 | one principal value negative |
| 552 | 556 | one principal value negative |
| 589 | 598 | two negative |
| 598 | 602 | one principal value negative |
| 602 | 606 | two negative |
| 616 | 621 | two negative |
| 621 | 626 | two negative |
| 626 | 633 | one principal value negative |
| 638 | 650 | two negative |
| 650 | 658 | one principal value negative |
| 659 | 672 | one principal value negative |
| 675 | 692 | one principal value negative |
| 694 | 700 | two negative |
| 706 | 719 | two negative |
| 719 | 723 | all three negative |
| 723 | 734 | two negative |
| 735 | 741 | two negative |
| 742 | 766 | two negative |
| 767 | 779 | two negative |
| 779 | 784 | one principal value negative |
| 787 | 793 | one principal value negative |
| 894 | 905 | one principal value negative |
| 949 | 957 | one principal value negative |

A flat face binds a surface polariton near where ε rises through −1, and a small sphere resonates where it rises through −2. Taking each axis as if it were isotropic, and leaving out crossings that lie within 1 cm⁻¹ of a mode with strength along that axis:

| Axis | ε = −1 (cm⁻¹) | ε = −2 (cm⁻¹) |
| --- | --- | --- |
| x | 113, 129, 287, 294, 297, 333, 348, 352, 363, 370, 393, 416, 429, 456, 462, 493, 498, 503, 542, 554, 596, 625, 673, 700, 709, 737, 761, 769 | 113, 128, 286, 294, 297, 333, 348, 352, 369, 392, 428, 456, 462, 471, 492, 498, 502, 537, 553, 595, 624, 670, 699, 708, 736, 753 |
| y | 155, 169, 182, 185, 220, 301, 328, 334, 347, 354, 369, 413, 443, 452, 456, 465, 481, 488, 498, 516, 526, 532, 566, 605, 617, 626, 650, 661, 674, 715, 732, 736, 756, 770 | 155, 168, 182, 185, 220, 301, 328, 334, 347, 353, 369, 413, 443, 452, 456, 465, 480, 488, 498, 515, 525, 530, 566, 604, 624, 647, 660, 673, 715, 729, 750, 768 |
| z | 113, 128, 187, 196, 203, 233, 251, 268, 293, 334, 343, 367, 400, 406, 424, 434, 487, 505, 534, 539, 614, 628, 649, 700, 716, 738, 774, 901, 954 | 112, 128, 187, 195, 203, 233, 250, 268, 293, 333, 342, 367, 400, 406, 423, 434, 487, 505, 533, 537, 613, 628, 647, 691, 698, 711, 737, 772, 900, 953 |

With a break of under 0.5 cm⁻¹ taken as none, the widest band in which ε is under −1 is 519.5–542.4 cm⁻¹ along x, 585.8–605.0 cm⁻¹ along y and 671.6–691.7 cm⁻¹ along z. Such a band can end within 1 cm⁻¹ of a mode, and so at a crossing that the table leaves out.

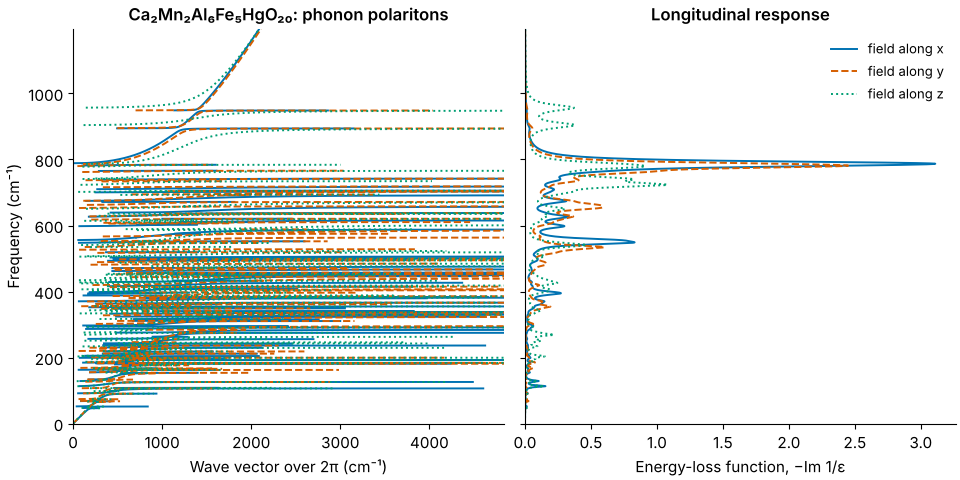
Left: the dispersion of light in ordering F1-2 (P1), without damping, for a field along each Cartesian axis. No wave travels where a curve is missing. Right: the energy-loss function with the assumed widths, which peaks at the longitudinal frequencies.

The widest ranges over which it is hyperbolic without a break, on a grid with steps of 0.20 cm⁻¹, are 636–719, 589–621 and 735–766 cm⁻¹.
